# Phonon polaritons: Sm4Au3Br11, polymorph S5

The nominal charges in Sm4Au3Br11 are Sm +2, Au +1 and Br -1.

The modes are from r²SCAN+rVV10, and the response to a field from HSE06, in our DFT code. The log of the vibrations tells of the spins and the 4f electrons.

Light and a polar vibration of the same frequency mix into a phonon polariton. Its wave vector is k = 2πν√ε(ν), where ε(ν) is ε∞ plus each mode's S/(ν₀² − ν²). The strengths S follow from the Born charges and the modes, and are printed in the log of the infrared spectrum.

With ε∞ of 6.239, 6.249 and 4.753 along x, y and z, and without damping, these give the following. A dash marks a negative permittivity, at which no wave travels. Only the diagonal is used, which is approximate in a crystal of this low symmetry.

| cm⁻¹ | ε xx | ε yy | ε zz | k/2π along x, y, z's fields (cm⁻¹) |
| --- | --- | --- | --- | --- |
| 5.4 | 8.12 | 12.62 | 10.29 | 15 19 17 |
| 10.4 | 8.16 | 12.68 | 10.36 | 30 37 33 |
| 15.4 | 8.25 | 12.77 | 10.48 | 44 55 50 |
| 20.4 | 8.52 | 12.99 | 10.75 | 60 74 67 |
| 25.4 | 8.07 | 12.82 | 10.54 | 72 91 82 |
| 30.4 | 8.69 | 13.19 | 10.98 | 90 110 101 |
| 35.4 | 8.24 | 13.46 | 11.39 | 102 130 119 |
| 40.4 | 10.44 | 14.55 | 12.53 | 131 154 143 |
| 45.4 | 5.85 | 13.67 | 11.26 | 110 168 152 |
| 50.4 | 8.51 | 14.12 | 13.11 | 147 189 183 |
| 55.4 | 12.57 | 16.34 | 10.86 | 196 224 183 |
| 60.4 | 7.46 | 13.07 | 17.94 | 165 218 256 |
| 65.4 | 7.07 | 13.20 | 2.42 | 174 238 102 |
| 70.4 | 6.56 | 14.86 | -4.13 | 180 271 – |
| 75.4 | 2.83 | 16.00 | -0.86 | 127 302 – |
| 80.4 | 8.18 | 18.39 | 19.76 | 230 345 357 |
| 85.4 | 8.14 | 20.31 | 45.06 | 244 385 573 |
| 90.4 | 8.96 | 22.38 | -2.99 | 271 428 – |
| 95.4 | 7.89 | 38.87 | 2.60 | 268 595 154 |
| 100.4 | 10.04 | 19.87 | 13.78 | 318 448 373 |
| 105.4 | 9.09 | 27.85 | -1.78 | 318 556 – |
| 110.4 | 45.43 | 97.38 | 6.40 | 744 1089 279 |
| 115.4 | -1.70 | -1.32 | 10.75 | – – 378 |
| 120.4 | 6.87 | 77.77 | -11.80 | 315 1062 – |
| 125.4 | 5.21 | -154.77 | 5.92 | 286 – 305 |
| 130.4 | 0.27 | -627.20 | -486.58 | 67 – – |
| 135.4 | 9.03 | -2.98 | 13.01 | 407 – 488 |
| 140.4 | -12.14 | -19.22 | -2.24 | – – – |
| 145.4 | 8.43 | -8.45 | 12.00 | 422 – 504 |
| 150.4 | 6.10 | -9.34 | -65.74 | 372 – – |
| 155.4 | 10.21 | -5.31 | -3.35 | 497 – – |
| 160.4 | 2.64 | -5.41 | -33.42 | 261 – – |
| 165.4 | 14.43 | -1.94 | -5.72 | 628 – – |
| 170.4 | -14.06 | -0.45 | -2.27 | – – – |
| 175.4 | -82.92 | -10.42 | -11.71 | – – – |
| 180.4 | -5.90 | -0.99 | -0.36 | – – – |
| 185.4 | 0.33 | 0.88 | 0.38 | 106 174 115 |
| 190.4 | 2.27 | 1.56 | 0.99 | 287 238 189 |
| 195.4 | 3.19 | 2.04 | 1.42 | 349 279 233 |
| 200.4 | 3.75 | 2.41 | 1.76 | 388 311 266 |
| 205.4 | 4.14 | 2.73 | 2.03 | 418 339 293 |
| 210.4 | 4.42 | 3.00 | 2.27 | 442 364 317 |
| 215.4 | 4.64 | 3.24 | 2.46 | 464 387 338 |
| 220.4 | 4.81 | 3.44 | 2.64 | 483 409 358 |
| 225.4 | 4.95 | 3.63 | 2.78 | 502 429 376 |
| 230.4 | 5.07 | 3.79 | 2.92 | 519 449 393 |

Where some of the whole tensor's principal values are negative and others positive the crystal is hyperbolic, and guides light on cones. These are the ranges over which the number of negative values stays the same, leaving out those narrower than 3 cm⁻¹:

| From (cm⁻¹) | To (cm⁻¹) | Signs |
| --- | --- | --- |
| 87 | 91 | one principal value negative |
| 102 | 107 | one principal value negative |
| 133 | 136 | one principal value negative |
| 137 | 140 | one principal value negative |
| 144 | 148 | one principal value negative |
| 151 | 157 | two negative |
| 160 | 164 | two negative |
| 164 | 169 | two negative |
| 170 | 173 | two negative |

A flat face binds a surface polariton near where ε rises through −1, and a small sphere resonates where it rises through −2. Taking each axis as if it were isotropic, and leaving out crossings that lie within 1 cm⁻¹ of a mode with strength along that axis:

| Axis | ε = −1 (cm⁻¹) | ε = −2 (cm⁻¹) |
| --- | --- | --- |
| x | 172, 178, 184 | 172, 178, 183 |
| y | 123, 147, 168, 180 | 123, 147, 165 |
| z | 99, 106, 156, 173, 178 | 91, 105, 156, 171 |

With a break of under 0.5 cm⁻¹ taken as none, the widest band in which ε is under −1 is 169.0–171.9 cm⁻¹ along x, 148.8–167.6 cm⁻¹ along y and 159.2–173.2 cm⁻¹ along z. Such a band can end within 1 cm⁻¹ of a mode, and so at a crossing that the table leaves out.

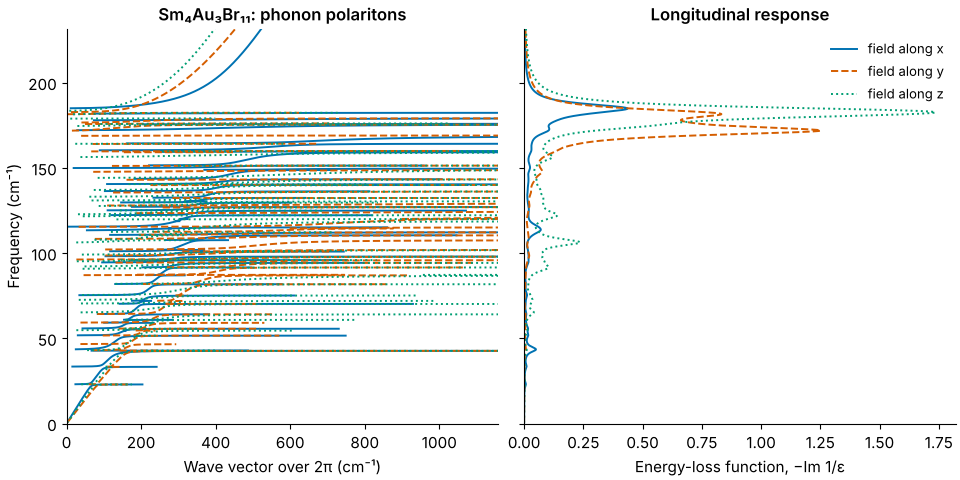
Left: the dispersion of light in polymorph S5 of Sm4Au3Br11, without damping, for a field along each Cartesian axis. No wave travels where a curve is missing. Right: the energy-loss function with the assumed widths, which peaks at the longitudinal frequencies.

The widest ranges over which it is hyperbolic without a break, on a grid with steps of 0.04 cm⁻¹, are 149–169, 130–148 and 180–185 cm⁻¹.
